# Inelastic neutron scattering: CaAlSClO, polymorph S3

The nominal charges in CaAlSClO are Ca +2, Al +3, S -2, Cl -1 and O -2.

The phonons here are calculated in the learned interatomic potential that was used for the structure search.

A neutron that creates a phonon loses that phonon's energy, so the scattering at each momentum transfer Q maps the spectrum. For one mode of angular frequency ω and eigenvector e, the strength is |Σ b·exp(−Q·U·Q/2)·(Q·e)/√m|²·(n + 1)·ħ/(2ω). Σ runs over the primitive cell's N atoms, b is the natural element's coherent scattering length in pymatgen's table, U the atom's mean square displacement, m its mass and n the mode's occupation. The dynamical matrix is taken at Q with the atoms' positions in its phases, so e already holds the phase factor through which the atoms interfere. S(Q, E) is the sum of the strengths in an energy bin, averaged over the directions of Q, and divided by N and by the bin's width. Modes under 0.1 THz are left out.

## Polymorph S3

The phonons are the learned potential's, from a supercell of 300 atoms. In each of 40 shells of Q, 0.25 1/Å thick, 100 vectors were drawn at random. The table gives S(Q, E) in thousandths of fm² per meV and atom, averaged over ranges of Q in 1/Å. Empty rows are skipped. Below the optical modes the scattering comes from few of the vectors, and is the least sure. Warming fills the low modes, but its thermal factor also weakens every one-phonon line, so the warm spectrum can lie under the cold one at high energies.

| Energy (meV) | 20 K, Q 0 to 2 | 20 K, Q 2 to 4 | 20 K, Q 4 to 6 | 20 K, Q 6 to 8 | 20 K, Q 8 to 10 | 300 K, Q 2 to 10 |
| --- | --- | --- | --- | --- | --- | --- |
| 0.0 to 2.6 | 0.6 | 6.0 | 35.5 | 25.4 | 42.3 | 161.1 |
| 2.6 to 5.2 | 2.7 | 27.2 | 75.5 | 111.7 | 168.6 | 271.1 |
| 5.2 to 7.8 | 7.1 | 62.9 | 158.1 | 262.3 | 359.3 | 375.3 |
| 7.8 to 10.3 | 5.9 | 53.4 | 136.6 | 236.9 | 336.5 | 272.7 |
| 10.3 to 12.9 | 5.3 | 48.7 | 122.8 | 218.5 | 312.9 | 220.3 |
| 12.9 to 15.5 | 3.9 | 35.0 | 88.6 | 157.8 | 224.9 | 140.4 |
| 15.5 to 18.1 | 3.9 | 32.8 | 84.1 | 150.8 | 212.3 | 123.5 |
| 18.1 to 20.7 | 3.2 | 23.8 | 64.2 | 116.0 | 167.9 | 91.0 |
| 20.7 to 23.3 | 3.3 | 21.9 | 57.6 | 105.7 | 152.2 | 75.4 |
| 23.3 to 25.8 | 2.7 | 17.3 | 45.2 | 83.0 | 119.8 | 57.5 |
| 25.8 to 28.4 | 2.3 | 14.2 | 38.0 | 68.2 | 101.6 | 47.3 |
| 28.4 to 31.0 | 2.5 | 14.6 | 38.2 | 68.2 | 103.4 | 46.9 |
| 31.0 to 33.6 | 2.3 | 12.3 | 31.9 | 57.9 | 84.3 | 37.4 |
| 33.6 to 36.2 | 1.5 | 8.3 | 22.0 | 39.6 | 56.4 | 26.3 |
| 36.2 to 38.8 | 1.0 | 5.8 | 15.8 | 28.2 | 40.8 | 19.9 |
| 38.8 to 41.4 | 0.6 | 4.7 | 11.7 | 21.6 | 32.2 | 15.8 |
| 41.4 to 43.9 | 0.6 | 4.2 | 10.0 | 18.2 | 27.7 | 13.4 |
| 43.9 to 46.5 | 0.4 | 3.5 | 8.2 | 16.0 | 22.3 | 11.1 |
| 46.5 to 49.1 | 0.4 | 2.4 | 5.8 | 11.7 | 16.7 | 7.9 |
| 49.1 to 51.7 | 0.3 | 1.9 | 4.7 | 8.9 | 13.1 | 6.1 |
| 51.7 to 54.3 | 0.2 | 0.9 | 2.1 | 3.9 | 5.7 | 2.7 |
| 54.3 to 56.9 | 0.1 | 0.6 | 1.5 | 2.6 | 3.8 | 1.8 |
| 56.9 to 59.4 | 0.1 | 0.8 | 2.0 | 3.7 | 5.0 | 2.4 |
| 59.4 to 62.0 | 0.2 | 0.9 | 2.3 | 4.3 | 6.2 | 2.8 |
| 62.0 to 64.6 | 0.1 | 0.8 | 2.1 | 4.0 | 5.4 | 2.5 |
| 64.6 to 67.2 | 0.1 | 0.4 | 1.0 | 2.0 | 2.5 | 1.2 |
| 67.2 to 69.8 | 0.3 | 1.3 | 3.7 | 6.7 | 10.2 | 4.4 |
| 69.8 to 72.4 | 0.2 | 1.2 | 3.4 | 5.9 | 9.4 | 4.0 |
| 72.4 to 75.0 | 0.1 | 0.7 | 2.0 | 3.4 | 5.1 | 2.2 |
| 75.0 to 77.5 | 0.0 | 0.0 | 0.1 | 0.2 | 0.3 | 0.1 |
| 80.1 to 82.7 | 0.2 | 2.7 | 6.7 | 11.5 | 18.7 | 8.2 |
| 82.7 to 85.3 | 0.3 | 3.5 | 8.3 | 15.4 | 24.9 | 10.7 |
| 85.3 to 87.9 | 0.4 | 2.5 | 6.7 | 11.3 | 19.2 | 8.0 |
| 87.9 to 90.5 | 0.4 | 2.1 | 5.4 | 9.3 | 14.7 | 6.3 |
| 90.5 to 93.0 | 0.7 | 2.8 | 7.4 | 13.0 | 19.7 | 8.7 |
| 93.0 to 95.6 | 0.7 | 2.8 | 6.8 | 12.5 | 19.7 | 8.4 |
| 95.6 to 98.2 | 0.4 | 2.4 | 5.5 | 9.7 | 15.2 | 6.6 |
| 98.2 to 100.8 | 0.1 | 0.6 | 1.4 | 2.9 | 4.3 | 1.8 |

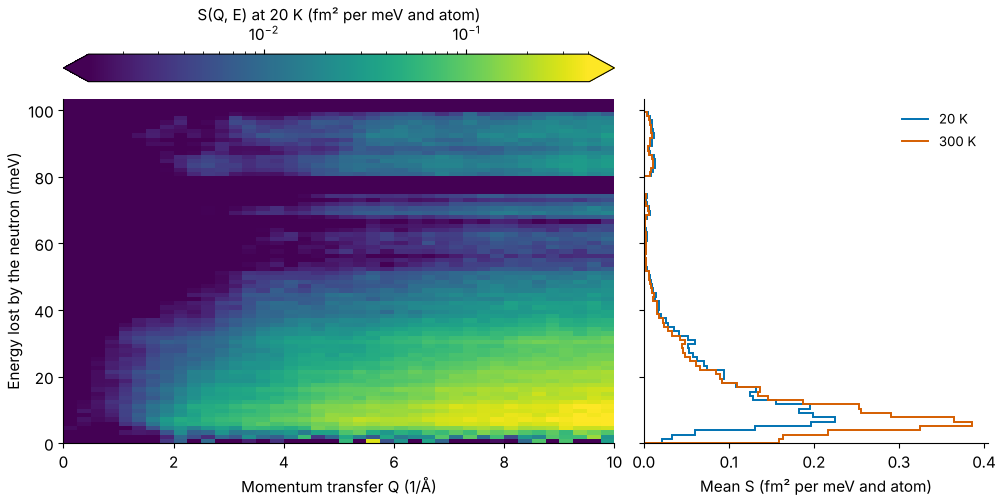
The coherent one-phonon scattering by a powder of S3 at 20 K (left, on a logarithmic scale), and its mean over Q from 2 to 10 1/Å at two temperatures (right). The speckle comes from sampling 100 vectors in each shell of Q.

These are the peaks of the mean spectrum at 20 K. A peak is a bin, 1.29 meV wide, that stands over three combined standard errors above the dip between it and any higher one. The search starts after the first bin that lies wholly above 0.1 THz, and at most the ten highest are listed.

| Energy (meV) | THz | S (fm² per meV and atom) | Standard error of S over ten batches of directions |
| --- | --- | --- | --- |
| 7.1 | 1.72 | 0.2249 | ±0.0018 |
| 11.0 | 2.66 | 0.1956 | ±0.0023 |
| 16.2 | 3.91 | 0.1318 | ±0.0014 |
| 30.4 | 7.34 | 0.0604 | ±0.0007 |
| 62.7 | 15.16 | 0.0037 | ±0.0001 |
| 69.1 | 16.72 | 0.0076 | ±0.0001 |
| 74.3 | 17.97 | 0.0035 | ±0.0001 |
| 83.4 | 20.15 | 0.0133 | ±0.0002 |
| 92.4 | 22.34 | 0.0122 | ±0.0002 |

## Limits

As a test, six supercells were drawn from the harmonic phonons' own distribution of displacements, with zero-point motion. This is the rms force that the harmonic constants miss in them, as a share of the whole, at the first of 100, 300 and 600 K where it passes 40%. A large share need not shift an element's mean frequency much.

| T (K) | All atoms of S3 | O | Al | S | Cl | Ca |
| --- | --- | --- | --- | --- | --- | --- |
| 600 | 38% | 21% | 25% | 31% | 67% | 60% |

The bars cover the sampling alone. Incoherent scattering, absorption, scattering by several phonons and the modes' widths are left out, as is which Q and E an instrument can reach. For Cl in S3 67% of the rms force isn't harmonic at 600 K, so that element's motion is rough from there. No separate long-range electric term is added to the phonons, so the splitting of longitudinal from transverse optical modes is missing at Γ and rough near it.
